# The electronic properties of each polymorph of Rb3Sb5Br28

The nominal charges in Rb3Sb5Br28 are Rb +1, Sb +5 and Br -1. A search with a learned interatomic potential found its low states, of which a few were chosen to stand for the rest. The states were relaxed in DFT (VASP 6.6.1, r²SCAN+rVV10, PAW, a cutoff of 600 eV, no spin-orbit coupling and no U), keeping their symmetry. They were picked by the potential's energies, as the lowest states of the close polymorphs and of some unlike ones, so some low states are left out. The relaxations used a coarser k-mesh than the final energies and bands. A structure is given by its space group, its conventional cell in Å and degrees, and one atom of each site, with its Wyckoff position and fractional coordinates. Wave vectors and meshes refer to the primitive cell that was calculated, which isn't always the one printed. An atom's neighbours are those within 1.2 times the distance of its nearest, with each distance scaled by the two atoms' covalent radii, and any within the sum of those radii.

The states, with their space group (at a looser tolerance than in the listed structures), their energy in meV per atom above the lowest in DFT and in the learned potential, their volume in Å³/atom, and their r²SCAN+rVV10 gap in eV:
S1 (an ordered state), P1: 0.0, 0.0, 34.61, 0.93 (2.31 in the hybrid)
S4 (an ordered state), P1: +0.2, +0.7, 34.64, 0.78 (2.15 in the hybrid)
S7 (an ordered state), P1: +1.1, +1.9, 35.05, 0.85 (2.24 in the hybrid)
S6 (an ordered state), P1: +1.2, +1.4, 34.48, 0.79 (2.10 in the hybrid)
S2 (an ordered state), P1: +1.5, +0.6, 34.91, 0.90 (2.29 in the hybrid)
S3 (an ordered state), P1: +2.0, +0.7, 34.31, 0.92 (2.21 in the hybrid)
S5 (an ordered state), P1: +3.1, +1.2, 35.12, 0.76 (2.25 in the hybrid)
S22 (an ordered state), P1: +4.4, +3.2, 34.40, 0.87 (2.31 in the hybrid)
S8 (an ordered state), P1: +4.8, +1.9, 34.74, 0.99 (2.32 in the hybrid)
S161 (an ordered state), P1: +13.2, +13.2, 35.98, 0.80 (2.11 in the hybrid)
S748 (an ordered state), P1: +20.2, +23.4, 35.36, 0.96 (2.29 in the hybrid)
S634 (an ordered state), P1: +22.4, +22.2, 35.87, 0.85 (2.32 in the hybrid)
The hybrid's share of exact exchange is 1/ε∞. For S161, S634, S748, S8, S5, S2, S3, S4, S22, S7 and S6 it was taken from another low structure's ε∞. Any other ordering takes its framework's.

The polymorphs in DFT, with the static energy of the lowest state calculated for each, in meV per atom above the lowest of all and then against the competing mixture:
S1: 0.0, +24.0
S4: +0.2, +24.2
S7: +1.1, +25.1
S6: +1.2, +25.2
S2: +1.5, +25.5
S3: +2.0, +26.0
S5: +3.1, +27.1
S22: +4.4, +28.4
S8: +4.8, +28.8
S161: +13.2, +37.2
S748: +20.2, +44.2
S634: +22.4, +46.4
In static DFT Rb3Sb5Br28 lies 24.0 meV/atom above RbSbBr6, Br2 and SbBr3, which are DFT's lowest mixture of the solids that the potential put in a mixture at any temperature. With the potential's free energies shifted by DFT, the lowest polymorph with DFT and its free energy above the products in meV per atom are S1 at +21.7 at 100 K, S1 at +17.1 at 300 K, S1 at +19.1 at 450 K, S1 at +68.9 at 600 K and S1 at +183.2 at 900 K. On that basis, at 100 and 300 K Rb3Sb5Br28 is unstable, and would split into Br2, RbSbBr6 and SbBr3; at 450 K it is unstable, and would split into RbSbBr6, SbBr3 and Br2 gas; at 600 K it is unstable, and would split into Rb3Sb2Br9, Br2 gas and SbBr3 gas; at 900 K it is unstable, and would split into RbBr, Br2 gas and SbBr3 gas.

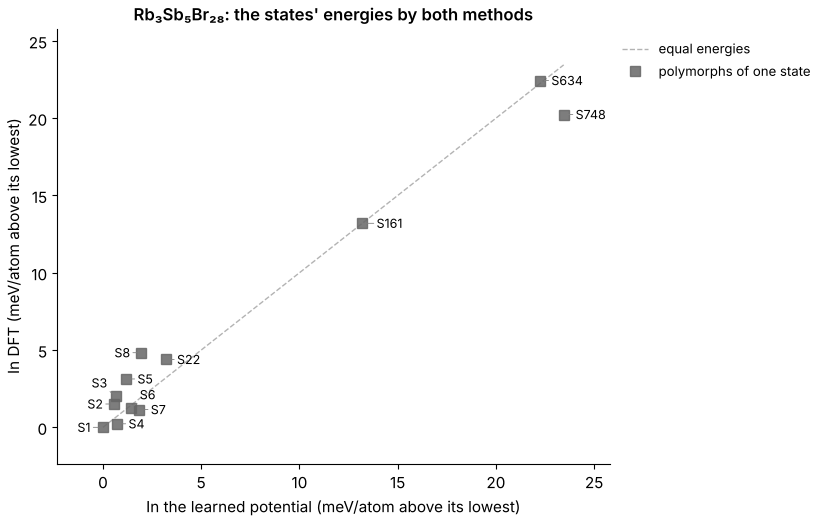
The static energies of the 12 states relaxed in r²SCAN+rVV10 against the learned potential's, by polymorph. Both put S1 lowest. After a common shift the two differ by 1.5 meV/atom, as a root mean square.

## Each polymorph's properties

The polymorphs' properties are for static structures, with no thermal expansion and no shift of the gap by vibrations.

Polymorph S4, which is taken as one ordered structure:
volume: 34.64 Å³/atom
r²SCAN+rVV10 gap: 0.783 eV
r²SCAN+rVV10 direct gap: 0.790 eV
gap in the hybrid: 2.149 eV
mean inverse hole mass: 0.13 per electron mass
mean inverse electron mass: 0.93 per electron mass

Polymorph S7, which is taken as one ordered structure:
volume: 35.05 Å³/atom
r²SCAN+rVV10 gap: 0.848 eV
r²SCAN+rVV10 direct gap: 0.943 eV
gap in the hybrid: 2.242 eV
mean inverse hole mass: 0.21 per electron mass
mean inverse electron mass: 1.12 per electron mass

Polymorph S6, which is taken as one ordered structure:
volume: 34.48 Å³/atom
r²SCAN+rVV10 gap: 0.793 eV
r²SCAN+rVV10 direct gap: 0.837 eV
gap in the hybrid: 2.096 eV
mean inverse hole mass: 0.18 per electron mass
mean inverse electron mass: 0.77 per electron mass

Polymorph S2, which is taken as one ordered structure:
volume: 34.91 Å³/atom
r²SCAN+rVV10 gap: 0.900 eV
r²SCAN+rVV10 direct gap: 0.991 eV
gap in the hybrid: 2.293 eV
mean inverse hole mass: 0.22 per electron mass
mean inverse electron mass: 0.94 per electron mass

Polymorph S3, which is taken as one ordered structure:
volume: 34.31 Å³/atom
r²SCAN+rVV10 gap: 0.916 eV
r²SCAN+rVV10 direct gap: 0.987 eV
gap in the hybrid: 2.208 eV
mean inverse hole mass: 0.21 per electron mass
mean inverse electron mass: 0.69 per electron mass

Polymorph S5, which is taken as one ordered structure:
volume: 35.12 Å³/atom
r²SCAN+rVV10 gap: 0.764 eV
r²SCAN+rVV10 direct gap: 0.819 eV
gap in the hybrid: 2.253 eV
mean inverse hole mass: -0.06 per electron mass (negative, so the band's curvature isn't resolved)
mean inverse electron mass: 0.95 per electron mass

Polymorph S22, which is taken as one ordered structure:
volume: 34.40 Å³/atom
r²SCAN+rVV10 gap: 0.868 eV
r²SCAN+rVV10 direct gap: 0.868 eV
gap in the hybrid: 2.311 eV
mean inverse hole mass: 0.16 per electron mass
mean inverse electron mass: 0.76 per electron mass

Polymorph S8, which is taken as one ordered structure:
volume: 34.74 Å³/atom
r²SCAN+rVV10 gap: 0.990 eV
r²SCAN+rVV10 direct gap: 1.010 eV
gap in the hybrid: 2.321 eV
mean inverse hole mass: 0.27 per electron mass
mean inverse electron mass: 0.71 per electron mass

Polymorph S161, which is taken as one ordered structure:
volume: 35.98 Å³/atom
r²SCAN+rVV10 gap: 0.803 eV
r²SCAN+rVV10 direct gap: 0.821 eV
gap in the hybrid: 2.105 eV
mean inverse hole mass: 0.14 per electron mass
mean inverse electron mass: 1.61 per electron mass

Polymorph S748, which is taken as one ordered structure:
volume: 35.36 Å³/atom
r²SCAN+rVV10 gap: 0.956 eV
r²SCAN+rVV10 direct gap: 1.000 eV
gap in the hybrid: 2.289 eV
mean inverse hole mass: 0.12 per electron mass
mean inverse electron mass: 0.21 per electron mass

Polymorph S634, which is taken as one ordered structure:
volume: 35.87 Å³/atom
r²SCAN+rVV10 gap: 0.848 eV
r²SCAN+rVV10 direct gap: 0.856 eV
gap in the hybrid: 2.324 eV
mean inverse hole mass: 0.19 per electron mass
mean inverse electron mass: 0.24 per electron mass

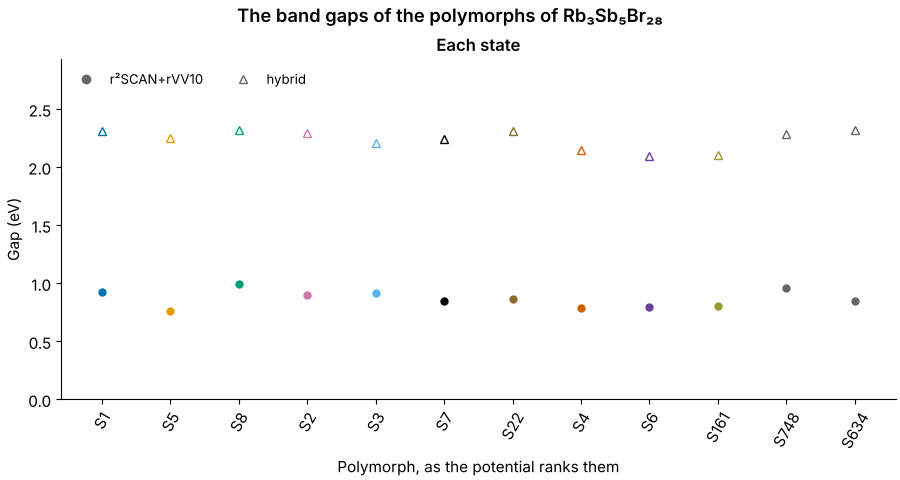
The gaps of each polymorph's states that have DFT, with the hybrid's as triangles; in r²SCAN+rVV10 S1 has 0.93 eV.

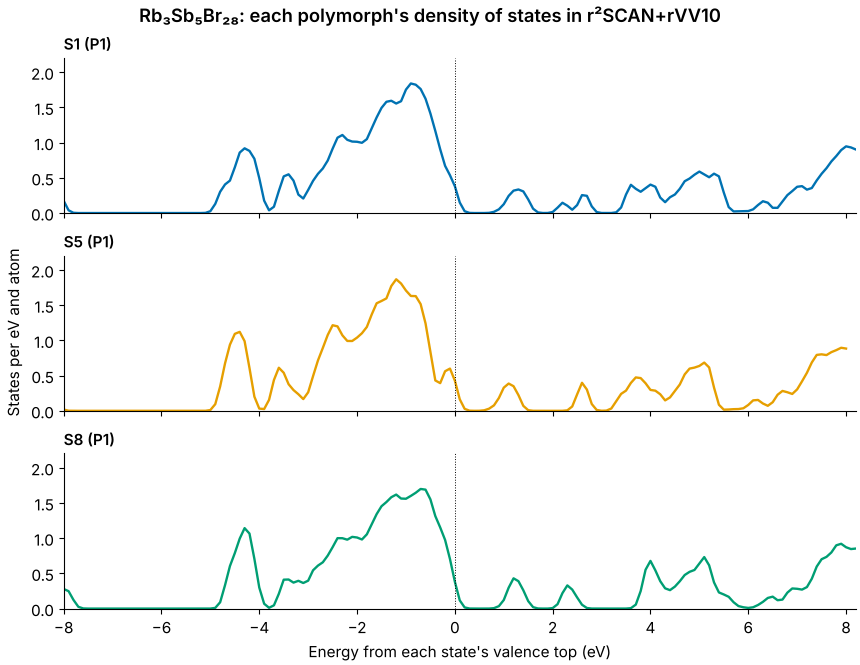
The density of states of S1, S5 and S8, the lowest 3 polymorphs in the potential at 300 K that have DFT. Each state's valence top is put at 0, and each is smeared by 0.1 eV.
